# The electronic structure of Sc2Ti3Si3H30, state by state (part 2 of 2)

The nominal charges in Sc2Ti3Si3H30 are Sc +3, Ti +4, Si +4 and H -1. A search with a learned interatomic potential found its low states, of which a few were chosen to stand for the rest. The states were relaxed in DFT (VASP 6.6.1, r²SCAN+rVV10, PAW, a cutoff of 600 eV, no spin-orbit coupling and no U), keeping their symmetry. They were picked by the potential's energies, as the lowest states of the close polymorphs and of some unlike ones, with samples of the orderings, so some low states are left out. The relaxations used a coarser k-mesh than the final energies and bands. A structure is given by its space group, its conventional cell in Å and degrees, and one atom of each site, with its Wyckoff position and fractional coordinates. Wave vectors and meshes refer to the primitive cell that was calculated, which isn't always the one printed. An atom's neighbours are those within 1.2 times the distance of its nearest, with each distance scaled by the two atoms' covalent radii, and any within the sum of those radii.

F2-9, an ordering of polymorph F2, has 38 atoms in the cell that was calculated.
Its relaxation, from the learned potential's structure, with the volume in Å³/atom, the pressure in GPa, the largest force in eV/Å and the energy in meV/atom above the last step's:
10.213 +0.30 0.221 +0.35
10.019 +0.63 0.226 +0.46
10.135 -0.07 0.054 -0.36
10.076 -0.09 0.022 -0.41
10.032 -0.15 0.059 -0.46
10.008 -0.17 0.027 -0.47
10.008 -0.14 0.233 +0.20
9.816 +0.20 0.247 +0.36
10.012 -0.10 0.040 0.00
Relaxed:
P1; a 4.476, b 5.485, c 17.087, α 88.0, β 83.5, γ 65.9
Sc 0.015 0.510 0.571
Sc 0.743 0.105 0.514
Ti 0.476 0.693 0.451
Ti 0.205 0.287 0.393
Ti 0.935 0.872 0.340
Si 0.755 0.331 0.074
Si 0.417 0.976 0.263
Si 0.536 0.394 0.655
H 0.920 0.581 0.817
H 0.385 0.107 0.185
H 0.313 0.581 0.364
H 0.406 0.188 0.612
H 0.257 0.772 0.250
H 0.864 0.400 0.476
H 0.827 0.581 0.364
H 0.281 0.938 0.780
H 0.112 0.985 0.768
H 0.467 0.204 0.899
H 0.899 0.414 0.001
H 0.182 0.719 0.950
H 0.552 0.188 0.305
H 0.095 0.993 0.423
H 0.791 0.772 0.250
H 0.255 0.806 0.930
H 0.751 0.494 0.142
H 0.685 0.601 0.669
H 0.034 0.188 0.305
H 0.828 0.514 0.842
H 0.359 0.400 0.476
H 0.583 0.992 0.423
H 0.570 0.258 0.732
H 0.955 0.045 0.089
H 0.910 0.188 0.613
H 0.633 0.091 0.897
H 0.618 0.801 0.538
H 0.150 0.801 0.539
H 0.168 0.601 0.669
H 0.414 0.370 0.064
Sc has 8 H at 1.97–2.09 Å; Ti has 8 H at 1.86–2.01 Å; Si has 4 or 5 H at 1.48–1.72 Å; H–H contacts of 0.74–0.75 Å.
By those neighbours, the Sc polyhedra share edges with one another and form sheets; the Ti polyhedra share edges with one another and form sheets; no two Si share an anion. All the bonds between cations and anions together form isolated groups and sheets.

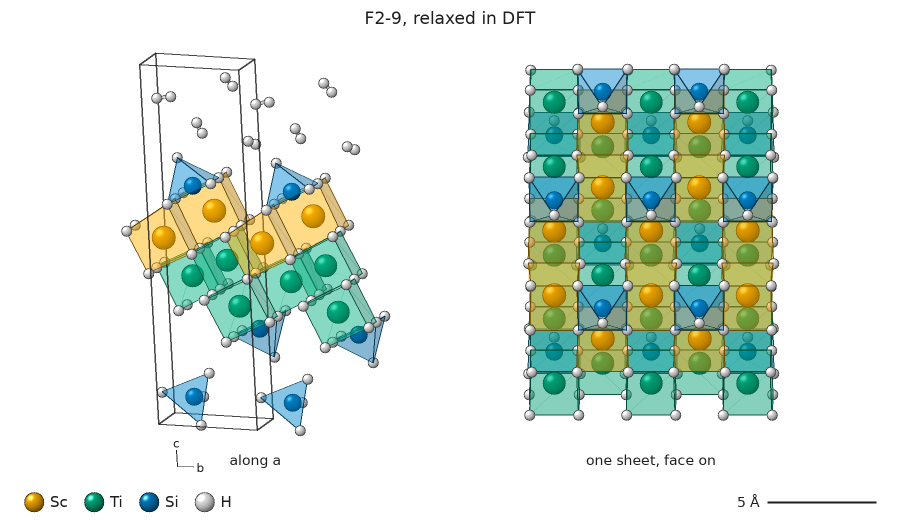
F2-9, relaxed in DFT, seen along a (left) and as one sheet, face on (right), with its conventional cell outlined. Polyhedra are drawn round Sc, Ti and Si.

Volume 10.01 Å³/atom. Energy +5.9 meV/atom above DFT's lowest, where the learned potential had +6.2 above its own lowest of these.
On the final k-mesh, 6×5×2, the largest force is 0.044 eV/Å.
The gap is 0.12 eV, and the smallest direct one 0.13 eV.
The valence top lies at k = (0.500, 0.400, 0.500) in the calculated cell's axes, and is 87% Ti d and 8% Sc d. Its inverse masses along x, y and z are -3.11, 0.05 and 0.00 per electron mass.
The conduction bottom lies at k = (0.500, 0.200, 0.000) in the calculated cell's axes, and is 72% Ti d, 18% Sc d and 4% H s. Its inverse masses along x, y and z are 7.10, 2.19 and 0.00 per electron mass.
The relaxation and the bands in r²SCAN+rVV10 took 3486 s on 16 CPU cores (AMD EPYC).
In our DFT code, on that code's own k-mesh, r²SCAN without rVV10 gives a gap of 0.12 eV and the hybrid with 2.9% exact exchange 0.18 eV. That share is 1/ε∞, with ε∞ = 34.03 from r²SCAN's linear response for F1-SQS, since this one's own ε∞ wasn't calculated. Adding the shift gives 0.18 eV.
The density of states per eV and atom, smeared by 0.1 eV, against the energy in eV from the valence top. An orbital's share counts only what lies in the atoms' spheres. Energies with no states are left out. Columns: total, H s, Si p, Sc d, Ti d.
-8.0: 0.06 0.02 0.00 0.00 0.00
-7.8: 0.13 0.05 0.01 0.00 0.00
-7.6: 0.18 0.07 0.01 0.00 0.00
-7.4: 0.13 0.05 0.01 0.00 0.00
-7.2: 0.20 0.07 0.01 0.00 0.00
-7.0: 0.32 0.12 0.02 0.00 0.01
-6.8: 0.30 0.13 0.01 0.00 0.01
-6.6: 0.34 0.16 0.01 0.00 0.01
-6.4: 0.38 0.18 0.02 0.00 0.01
-6.2: 0.25 0.11 0.01 0.00 0.00
-6.0: 0.17 0.05 0.01 0.00 0.01
-5.8: 0.21 0.06 0.01 0.00 0.01
-5.6: 0.29 0.09 0.01 0.01 0.02
-5.4: 0.29 0.09 0.01 0.01 0.03
-5.2: 0.32 0.10 0.02 0.01 0.02
-5.0: 0.25 0.08 0.02 0.00 0.02
-4.8: 0.41 0.13 0.05 0.00 0.01
-4.6: 0.43 0.14 0.06 0.01 0.01
-4.4: 0.18 0.06 0.02 0.00 0.01
-4.2: 0.26 0.08 0.02 0.01 0.02
-4.0: 0.19 0.06 0.01 0.01 0.01
-3.8: 0.12 0.04 0.00 0.01 0.01
-3.6: 0.05 0.01 0.00 0.00 0.00
-3.4: 0.03 0.01 0.00 0.00 0.00
-3.2: 0.08 0.03 0.00 0.00 0.01
-3.0: 0.07 0.02 0.00 0.00 0.01
-2.8: 0.03 0.01 0.00 0.00 0.00
-2.6: 0.04 0.01 0.00 0.00 0.01
-2.4: 0.06 0.01 0.00 0.00 0.01
-2.2: 0.05 0.01 0.00 0.00 0.01
-2.0: 0.05 0.00 0.00 0.00 0.01
-1.8: 0.04 0.00 0.00 0.00 0.01
-1.6: 0.11 0.01 0.00 0.01 0.03
-1.4: 0.12 0.01 0.00 0.01 0.03
-1.2: 0.12 0.01 0.00 0.01 0.04
-1.0: 0.11 0.00 0.00 0.01 0.04
-0.8: 0.08 0.00 0.00 0.01 0.03
-0.6: 0.11 0.00 0.00 0.01 0.04
-0.4: 0.08 0.00 0.00 0.01 0.03
-0.2: 0.09 0.00 0.00 0.01 0.04
0.0: 0.11 0.00 0.00 0.01 0.05
0.2: 0.03 0.00 0.00 0.00 0.02
0.4: 0.15 0.00 0.00 0.01 0.08
0.6: 0.26 0.00 0.00 0.03 0.14
0.8: 0.24 0.00 0.00 0.03 0.12
1.0: 0.22 0.00 0.00 0.03 0.12
1.2: 0.22 0.00 0.00 0.03 0.11
1.4: 0.25 0.00 0.00 0.05 0.11
1.6: 0.21 0.00 0.00 0.04 0.09
1.8: 0.19 0.00 0.00 0.03 0.10
2.0: 0.30 0.01 0.00 0.04 0.16
2.2: 0.32 0.01 0.01 0.06 0.17
2.4: 0.25 0.01 0.00 0.06 0.11
2.6: 0.23 0.01 0.00 0.07 0.09
2.8: 0.29 0.01 0.00 0.08 0.11
3.0: 0.27 0.01 0.00 0.09 0.09
3.2: 0.32 0.01 0.00 0.10 0.10
3.4: 0.28 0.01 0.00 0.08 0.07
3.6: 0.33 0.01 0.01 0.07 0.07
3.8: 0.29 0.02 0.01 0.04 0.04
4.0: 0.34 0.02 0.01 0.05 0.04
4.2: 0.35 0.02 0.01 0.07 0.04
4.4: 0.39 0.03 0.01 0.06 0.05
4.6: 0.37 0.03 0.01 0.06 0.04
4.8: 0.28 0.02 0.01 0.03 0.03
5.0: 0.30 0.02 0.01 0.04 0.03
5.2: 0.27 0.02 0.01 0.04 0.03
5.4: 0.32 0.03 0.01 0.04 0.04
5.6: 0.35 0.03 0.01 0.05 0.05
5.8: 0.36 0.03 0.01 0.04 0.04
6.0: 0.33 0.03 0.01 0.04 0.03
6.2: 0.28 0.02 0.01 0.03 0.03
6.4: 0.27 0.02 0.01 0.03 0.02
6.6: 0.24 0.02 0.01 0.02 0.02
6.8: 0.23 0.02 0.01 0.02 0.01
7.0: 0.26 0.02 0.01 0.02 0.02
7.2: 0.27 0.02 0.01 0.02 0.02
7.4: 0.28 0.02 0.01 0.02 0.02
7.6: 0.23 0.02 0.01 0.01 0.01

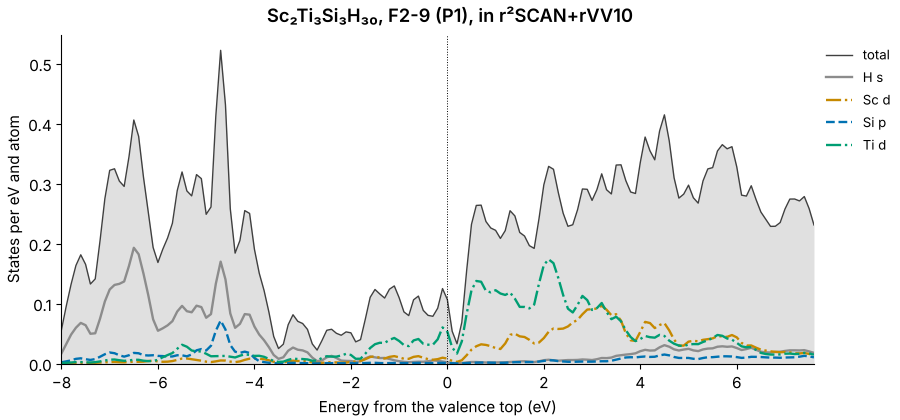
Density of states of F2-9, smeared by 0.1 eV. The gap on the k-mesh is 0.12 eV. The valence top has most weight on Ti d, and the conduction bottom on Ti d. No bands along a path were calculated for this cell of 38 atoms.

F3-1, one ordering of polymorph F3, has 38 atoms in the cell that was calculated.
Relaxed:
P1; a 3.222, b 5.162, c 25.754, α 87.8, β 89.0, γ 90.0
Sc 0.299 0.573 0.837
Sc 0.836 0.429 0.568
Ti 0.803 0.079 0.805
Ti 0.820 0.111 0.684
Ti 0.333 0.896 0.598
Si 0.312 0.820 0.743
Si 0.312 0.359 0.742
Si 0.824 0.615 0.665
H 0.321 0.954 0.430
H 0.469 0.412 0.372
H 0.374 0.431 0.249
H 0.489 0.450 0.133
H 0.776 0.048 0.943
H 0.235 0.057 0.065
H 0.333 0.511 0.384
H 0.998 0.933 0.205
H 0.839 0.829 0.560
H 0.918 0.367 0.480
H 0.325 0.132 0.651
H 0.406 0.565 0.924
H 0.340 0.625 0.549
H 0.759 0.031 0.972
H 0.298 0.081 0.845
H 0.777 0.485 0.479
H 0.818 0.917 0.334
H 0.899 0.033 0.188
H 0.285 0.957 0.085
H 0.826 0.459 0.017
H 0.606 0.542 0.149
H 0.940 0.019 0.319
H 0.300 0.514 0.270
H 0.174 0.539 0.924
H 0.328 0.933 0.459
H 0.337 0.192 0.551
H 0.796 0.789 0.853
H 0.831 0.093 0.612
H 0.765 0.573 0.032
H 0.798 0.354 0.851
Sc has 6 or 8 H at 1.95–2.33 Å; Ti has 3 to 7 H at 1.82–1.95 Å; H–H contacts of 0.74–0.76 Å; Ti–Ti contacts of 2.98–2.99 Å.
By those neighbours, the Sc polyhedra share edges with one another and form chains; the Ti polyhedra share corners and edges with one another and form chains; no two Si share an anion. All the bonds between cations and anions together form isolated groups and sheets.
Volume 11.26 Å³/atom. Energy +15.8 meV/atom above DFT's lowest, where the learned potential had +2.3 above its own lowest of these.
On the final k-mesh, 10×7×2, the largest force is 0.028 eV/Å.
It is a metal, with 0.130 states per eV and atom at the Fermi level, whose weight in the atoms' spheres is 68% Ti d, 18% Sc d and 8% Si p.
The relaxation and the bands in r²SCAN+rVV10 took 12182 s on 16 CPU cores (Intel(R) Xeon(R) Processor).

S147, an ordered state, has 38 atoms in the cell that was calculated.
Relaxed:
P1; a 3.240, b 5.071, c 27.146, α 86.3, β 87.9, γ 90.0
Sc 0.706 0.437 0.160
Sc 0.124 0.142 0.433
Ti 0.196 0.935 0.193
Ti 0.161 0.878 0.309
Ti 0.652 0.393 0.338
Si 0.679 0.654 0.249
Si 0.132 0.648 0.399
Si 0.678 0.171 0.253
H 0.790 0.181 0.592
H 0.725 0.569 0.654
H 0.707 0.530 0.767
H 0.611 0.484 0.881
H 0.272 0.973 0.032
H 0.821 0.045 0.946
H 0.611 0.662 0.637
H 0.054 0.004 0.813
H 0.841 0.440 0.078
H 0.362 0.690 0.531
H 0.649 0.758 0.348
H 0.209 0.231 0.147
H 0.162 0.517 0.306
H 0.251 0.972 0.060
H 0.707 0.970 0.156
H 0.925 0.089 0.578
H 0.221 0.140 0.706
H 0.171 0.096 0.827
H 0.756 0.965 0.926
H 0.303 0.539 0.973
H 0.492 0.581 0.865
H 0.107 0.056 0.690
H 0.597 0.632 0.752
H 0.611 0.118 0.476
H 0.208 0.607 0.546
H 0.636 0.151 0.392
H 0.211 0.670 0.147
H 0.149 0.180 0.349
H 0.187 0.442 0.990
H 0.620 0.491 0.078
Sc has 5 or 6 H at 1.97–2.28 Å (uncounted ones from 2.38); Ti has 4 or 6 H at 1.83–2.01 Å; Si has 0 or 2 H at 2.18–2.19 Å; H–H contacts of 0.74–0.76 Å; Ti–Ti contacts of 3.01 Å.
By those neighbours, the Sc polyhedra share edges with one another and form chains; the Ti polyhedra share corners and edges with one another and form chains and sheets; the Si polyhedra share corners with one another and form isolated groups and chains. All the bonds between cations and anions together form isolated groups and sheets.
Volume 11.71 Å³/atom. Energy +22.5 meV/atom above DFT's lowest, where the learned potential had +11.3 above its own lowest of these.
On the final k-mesh, 10×7×2, the largest force is 0.034 eV/Å.
It is a metal, with 0.095 states per eV and atom at the Fermi level, whose weight in the atoms' spheres is 68% Ti d, 19% Sc d and 9% Si p.
The relaxation and the bands in r²SCAN+rVV10 took 9667 s on 16 CPU cores (AMD EPYC).

S170, an ordered state, has 38 atoms in the cell that was calculated.
Relaxed:
P1; a 3.258, b 5.236, c 26.364, α 93.0, β 90.5, γ 90.1
Sc 0.328 0.491 0.830
Sc 0.806 0.171 0.565
Ti 0.826 0.959 0.801
Ti 0.817 0.929 0.683
Ti 0.315 0.427 0.657
Si 0.821 0.543 0.741
Si 0.810 0.668 0.597
Si 0.321 0.186 0.742
H 0.333 0.593 0.445
H 0.766 0.572 0.340
H 0.562 0.526 0.232
H 0.273 0.518 0.114
H 0.808 0.006 0.935
H 0.285 0.080 0.047
H 0.847 0.655 0.362
H 0.880 0.028 0.182
H 0.806 0.567 0.541
H 0.674 0.101 0.427
H 0.317 0.764 0.679
H 0.832 0.258 0.847
H 0.260 0.444 0.916
H 0.790 0.011 0.963
H 0.327 0.884 0.829
H 0.830 0.174 0.414
H 0.089 0.042 0.302
H 0.763 0.107 0.164
H 0.400 0.991 0.063
H 0.933 0.583 0.017
H 0.399 0.597 0.132
H 0.212 0.135 0.288
H 0.442 0.628 0.246
H 0.303 0.116 0.522
H 0.268 0.706 0.461
H 0.310 0.192 0.606
H 0.828 0.702 0.852
H 0.813 0.235 0.647
H 0.788 0.473 0.016
H 0.415 0.553 0.917
Sc has 6 or 7 H at 1.95–2.32 Å; Ti has 3 or 4 H at 1.78–1.95 Å; Si has 0 or 1 H at 1.54 Å; H–H contacts of 0.74–0.76 Å.
By those neighbours, the Sc polyhedra share edges with one another and form chains; the Ti polyhedra share corners with one another and form chains and sheets; no two Si share an anion. All the bonds between cations and anions together form isolated groups and sheets.
Volume 11.82 Å³/atom. Energy +28.7 meV/atom above DFT's lowest, where the learned potential had +12.1 above its own lowest of these.
On the final k-mesh, 10×7×2, the largest force is 0.053 eV/Å.
It is a metal, with 0.124 states per eV and atom at the Fermi level, whose weight in the atoms' spheres is 73% Ti d, 16% Sc d and 6% Si p.
The relaxation and the bands in r²SCAN+rVV10 took 3903 s on 16 CPU cores (AMD EPYC).

S172, an ordered state, has 38 atoms in the cell that was calculated.
Relaxed:
P1; a 3.242, b 5.067, c 27.778, α 85.8, β 88.6, γ 90.0
Sc 0.801 0.732 0.165
Sc 0.244 0.423 0.433
Ti 0.294 0.227 0.198
Ti 0.270 0.165 0.311
Ti 0.764 0.678 0.340
Si 0.782 0.944 0.252
Si 0.250 0.931 0.400
Si 0.781 0.460 0.256
H 0.760 0.373 0.577
H 0.299 0.847 0.649
H 0.156 0.795 0.766
H 0.021 0.737 0.878
H 0.936 0.762 0.086
H 0.457 0.309 0.936
H 0.163 0.958 0.640
H 0.477 0.267 0.807
H 0.318 0.265 0.064
H 0.403 0.919 0.521
H 0.762 0.043 0.349
H 0.303 0.525 0.153
H 0.270 0.805 0.308
H 0.700 0.762 0.086
H 0.802 0.263 0.162
H 0.885 0.452 0.593
H 0.725 0.419 0.707
H 0.588 0.357 0.823
H 0.328 0.210 0.925
H 0.783 0.790 0.976
H 0.910 0.842 0.864
H 0.610 0.327 0.693
H 0.049 0.897 0.750
H 0.735 0.402 0.475
H 0.246 0.930 0.541
H 0.752 0.434 0.392
H 0.303 0.965 0.153
H 0.261 0.464 0.350
H 0.898 0.682 0.989
H 0.329 0.267 0.037
Sc has 5 or 6 H at 1.97–2.29 Å (uncounted ones from 2.38); Ti has 4 or 6 H at 1.83–2.01 Å; Si has 0 or 2 H at 2.19 Å; H–H contacts of 0.74–0.76 Å; Ti–Ti contacts of 3.01 Å.
By those neighbours, the Sc polyhedra share edges with one another and form chains; the Ti polyhedra share corners and edges with one another and form chains and sheets; the Si polyhedra share corners with one another and form isolated groups and chains. All the bonds between cations and anions together form isolated groups and sheets.
Volume 11.97 Å³/atom. Energy +22.4 meV/atom above DFT's lowest, where the learned potential had +12.1 above its own lowest of these.
On the final k-mesh, 10×7×2, the largest force is 0.027 eV/Å.
It is a metal, with 0.092 states per eV and atom at the Fermi level, whose weight in the atoms' spheres is 68% Ti d, 18% Sc d and 9% Si p.
The relaxation and the bands in r²SCAN+rVV10 took 17658 s on 16 CPU cores (AMD EPYC).

S23, an ordered state, has 38 atoms in the cell that was calculated.
Relaxed:
P1; a 3.055, b 5.156, c 25.862, α 90.8, β 92.5, γ 90.1
Sc 0.598 0.741 0.131
Sc 0.207 0.513 0.443
Ti 0.114 0.266 0.176
Ti 0.160 0.243 0.303
Ti 0.691 0.989 0.395
Si 0.636 0.984 0.238
Si 0.639 0.519 0.244
Si 0.166 0.743 0.324
H 0.788 0.943 0.592
H 0.311 0.373 0.637
H 0.543 0.391 0.763
H 0.624 0.394 0.880
H 0.491 0.925 0.047
H 0.978 0.013 0.948
H 0.429 0.481 0.625
H 0.017 0.893 0.811
H 0.205 0.906 0.436
H 0.165 0.228 0.513
H 0.674 0.229 0.342
H 0.599 0.336 0.134
H 0.692 0.645 0.403
H 0.621 0.037 0.059
H 0.097 0.991 0.131
H 0.338 0.325 0.523
H 0.092 0.879 0.689
H 0.143 0.984 0.828
H 0.845 0.906 0.936
H 0.304 0.468 0.003
H 0.474 0.497 0.870
H 0.969 0.980 0.703
H 0.651 0.473 0.743
H 0.719 0.619 0.488
H 0.773 0.864 0.567
H 0.709 0.260 0.443
H 0.112 0.607 0.170
H 0.188 0.210 0.383
H 0.417 0.445 0.979
H 0.084 0.639 0.086
Sc has 7 or 10 H at 1.96–2.35 Å (uncounted ones from 2.38); Ti has 3 to 7 H at 1.77–2.08 Å; H–H contacts of 0.74–0.76 Å.
By those neighbours, the Sc polyhedra share faces with one another and form chains; the Ti polyhedra share corners and edges with one another and form chains; no two Si share an anion. All the bonds between cations and anions together form isolated groups and sheets.
Volume 10.71 Å³/atom. Energy +11.8 meV/atom above DFT's lowest, where the learned potential had +2.7 above its own lowest of these.
On the final k-mesh, 11×7×2, the largest force is 0.035 eV/Å.
It is a metal, with 0.069 states per eV and atom at the Fermi level, whose weight in the atoms' spheres is 70% Ti d, 12% Sc d and 11% Si p.
The relaxation and the bands in r²SCAN+rVV10 took 7496 s on 16 CPU cores (AMD EPYC).

S27, an ordered state, has 38 atoms in the cell that was calculated.
Relaxed:
P1; a 3.356, b 4.874, c 26.313, α 88.9, β 88.3, γ 90.0
Sc 0.663 0.444 0.161
Sc 0.599 0.488 0.439
Ti 0.154 0.951 0.196
Ti 0.629 0.208 0.308
Ti 0.108 0.985 0.400
Si 0.640 0.736 0.261
Si 0.144 0.413 0.243
Si 0.620 0.711 0.348
H 0.134 0.016 0.571
H 0.825 0.450 0.630
H 0.845 0.444 0.751
H 0.730 0.423 0.864
H 0.166 0.962 0.056
H 0.717 0.019 0.937
H 0.955 0.558 0.618
H 0.158 0.928 0.804
H 0.599 0.943 0.440
H 0.464 0.513 0.522
H 0.122 0.200 0.338
H 0.576 0.479 0.075
H 0.097 0.699 0.449
H 0.156 0.951 0.027
H 0.661 0.011 0.167
H 0.694 0.512 0.522
H 0.465 0.943 0.673
H 0.281 0.035 0.816
H 0.851 0.923 0.923
H 0.209 0.410 0.976
H 0.600 0.533 0.854
H 0.336 0.050 0.686
H 0.947 0.539 0.732
H 0.793 0.435 0.075
H 0.116 0.000 0.543
H 0.097 0.261 0.449
H 0.168 0.692 0.142
H 0.612 0.204 0.382
H 0.355 0.517 0.967
H 0.166 0.216 0.140
Sc has 7 or 8 H at 1.99–2.30 Å; Ti has 3 to 7 H at 1.86–2.04 Å; H–H contacts of 0.74–0.77 Å; Ti–Si contacts of 2.55 Å.
By those neighbours, the Sc polyhedra share edges with one another and form chains; the Ti polyhedra share corners and edges with one another and form chains; no two Si share an anion. All the bonds between cations and anions together form isolated groups and sheets.
Volume 11.32 Å³/atom. Energy +13.8 meV/atom above DFT's lowest, where the learned potential had +3.2 above its own lowest of these.
On the final k-mesh, 10×7×2, the largest force is 0.052 eV/Å.
It is a metal, with 0.139 states per eV and atom at the Fermi level, whose weight in the atoms' spheres is 69% Ti d, 21% Sc d and 5% Si p.
The relaxation and the bands in r²SCAN+rVV10 took 5108 s on 16 CPU cores (AMD EPYC).

S28, an ordered state, has 38 atoms in the cell that was calculated.
Relaxed:
P1; a 3.343, b 4.858, c 26.591, α 85.2, β 88.5, γ 90.0
Sc 0.319 0.449 0.845
Sc 0.376 0.100 0.565
Ti 0.827 0.956 0.807
Ti 0.349 0.737 0.699
Ti 0.868 0.577 0.606
Si 0.358 0.269 0.657
Si 0.836 0.507 0.764
Si 0.340 0.194 0.743
H 0.851 0.698 0.434
H 0.258 0.163 0.373
H 0.193 0.210 0.252
H 0.192 0.254 0.136
H 0.813 0.899 0.948
H 0.305 0.891 0.066
H 0.129 0.269 0.384
H 0.772 0.723 0.201
H 0.376 0.562 0.566
H 0.510 0.173 0.484
H 0.856 0.749 0.668
H 0.189 0.430 0.929
H 0.878 0.320 0.556
H 0.822 0.879 0.977
H 0.321 0.892 0.837
H 0.278 0.173 0.484
H 0.611 0.677 0.329
H 0.658 0.835 0.187
H 0.169 0.782 0.078
H 0.811 0.303 0.029
H 0.319 0.357 0.148
H 0.739 0.792 0.317
H 0.106 0.302 0.270
H 0.409 0.394 0.930
H 0.867 0.669 0.462
H 0.878 0.878 0.557
H 0.817 0.673 0.865
H 0.364 0.793 0.624
H 0.660 0.404 0.037
H 0.814 0.192 0.862
Sc has 7 or 8 H at 1.99–2.28 Å; Ti has 3 to 7 H at 1.86–2.06 Å; H–H contacts of 0.74–0.77 Å; Ti–Si contacts of 2.55–2.56 Å.
By those neighbours, the Sc polyhedra share edges with one another and form chains; the Ti polyhedra share corners and edges with one another and form chains; no two Si share an anion. All the bonds between cations and anions together form isolated groups and sheets.
Volume 11.32 Å³/atom. Energy +14.0 meV/atom above DFT's lowest, where the learned potential had +3.4 above its own lowest of these.
On the final k-mesh, 10×7×2, the largest force is 0.060 eV/Å.
It is a metal, with 0.132 states per eV and atom at the Fermi level, whose weight in the atoms' spheres is 64% Ti d, 25% Sc d and 6% Si p.
The relaxation and the bands in r²SCAN+rVV10 took 4782 s on 16 CPU cores (Intel(R) Xeon(R) Processor @ 2.80GHz).

S31, an ordered state, has 38 atoms in the cell that was calculated.
Relaxed:
P1; a 3.233, b 5.053, c 24.939, α 92.1, β 90.8, γ 90.0
Sc 0.609 0.056 0.139
Sc 0.140 0.315 0.427
Ti 0.114 0.522 0.172
Ti 0.127 0.584 0.302
Ti 0.638 0.844 0.395
Si 0.620 0.814 0.236
Si 0.621 0.296 0.244
Si 0.130 0.084 0.320
H 0.655 0.869 0.573
H 0.606 0.443 0.639
H 0.481 0.487 0.763
H 0.547 0.515 0.889
H 0.665 0.910 0.048
H 0.125 0.922 0.945
H 0.486 0.346 0.622
H 0.007 0.996 0.805
H 0.142 0.920 0.430
H 0.213 0.464 0.518
H 0.631 0.588 0.338
H 0.110 0.270 0.108
H 0.636 0.188 0.378
H 0.521 0.026 0.045
H 0.610 0.481 0.136
H 0.067 0.349 0.521
H 0.949 0.967 0.678
H 0.923 0.906 0.825
H 0.248 0.016 0.929
H 0.015 0.474 0.022
H 0.676 0.413 0.875
H 0.073 0.861 0.691
H 0.393 0.386 0.744
H 0.647 0.110 0.457
H 0.650 0.897 0.543
H 0.641 0.560 0.443
H 0.106 0.807 0.123
H 0.135 0.629 0.379
H 0.965 0.480 0.992
H 0.114 0.169 0.184
Sc has 9 or 10 H at 2.00–2.38 Å; Ti has 3 to 8 H at 1.81–2.02 Å; Si has 0 or 2 H at 2.22 Å (uncounted ones from 2.28); H–H contacts of 0.74–0.76 Å; Ti–Si contacts of 2.55 Å.
By those neighbours, the Sc polyhedra share faces with one another and form chains; the Ti polyhedra share corners and edges with one another and form chains; the Si polyhedra share corners with one another and form isolated groups and chains. All the bonds between cations and anions together form isolated groups and sheets.
Volume 10.71 Å³/atom. Energy +11.6 meV/atom above DFT's lowest, where the learned potential had +4.1 above its own lowest of these.
On the final k-mesh, 10×7×2, the largest force is 0.078 eV/Å.
It is a metal, with 0.131 states per eV and atom at the Fermi level, whose weight in the atoms' spheres is 66% Ti d, 17% Sc d and 11% Si p.
The relaxation and the bands in r²SCAN+rVV10 took 2998 s on 16 CPU cores (AMD EPYC).

S34, an ordered state, has 38 atoms in the cell that was calculated.
Relaxed:
P1; a 3.135, b 5.095, c 25.562, α 89.0, β 88.9, γ 89.9
Sc 0.652 0.214 0.856
Sc 0.196 0.479 0.555
Ti 0.156 0.677 0.825
Ti 0.177 0.723 0.696
Ti 0.690 0.995 0.604
Si 0.666 0.965 0.760
Si 0.668 0.442 0.753
Si 0.177 0.227 0.676
H 0.780 0.076 0.405
H 0.311 0.654 0.357
H 0.530 0.656 0.230
H 0.553 0.672 0.106
H 0.701 0.066 0.945
H 0.994 0.078 0.048
H 0.426 0.544 0.370
H 0.008 0.165 0.185
H 0.195 0.084 0.564
H 0.140 0.775 0.484
H 0.683 0.749 0.658
H 0.149 0.429 0.888
H 0.690 0.345 0.596
H 0.567 0.188 0.949
H 0.651 0.636 0.861
H 0.316 0.683 0.475
H 0.067 0.157 0.307
H 0.114 0.073 0.166
H 0.862 0.171 0.064
H 0.206 0.635 0.973
H 0.413 0.569 0.118
H 0.947 0.055 0.292
H 0.626 0.565 0.249
H 0.698 0.380 0.510
H 0.760 0.151 0.429
H 0.698 0.731 0.556
H 0.148 0.963 0.872
H 0.189 0.770 0.615
H 0.241 0.640 0.002
H 0.158 0.326 0.812
Sc has 9 or 10 H at 1.99–2.38 Å; Ti has 3 to 7 H at 1.79–2.06 Å; Si has 0 or 2 H at 2.24–2.25 Å; H–H contacts of 0.74–0.76 Å; Ti–Si contacts of 2.57 Å.
By those neighbours, the Sc polyhedra share faces with one another and form chains; the Ti polyhedra share corners and edges with one another and form chains; the Si polyhedra share corners with one another and form isolated groups and chains. All the bonds between cations and anions together form isolated groups and sheets.
Volume 10.74 Å³/atom. Energy +12.0 meV/atom above DFT's lowest, where the learned potential had +4.4 above its own lowest of these.
On the final k-mesh, 11×7×2, the largest force is 0.033 eV/Å.
It is a metal, with 0.107 states per eV and atom at the Fermi level, whose weight in the atoms' spheres is 70% Ti d, 12% Si p and 12% Sc d.
The relaxation and the bands in r²SCAN+rVV10 took 12717 s on 16 CPU cores (AMD EPYC).

S43, an ordered state, has 38 atoms in the cell that was calculated.
Relaxed:
P1; a 3.137, b 5.659, c 24.546, α 89.4, β 86.7, γ 90.0
Sc 0.713 0.636 0.557
Sc 0.608 0.121 0.787
Ti 0.660 0.887 0.672
Ti 0.197 0.156 0.589
Ti 0.115 0.607 0.772
Si 0.577 0.691 0.856
Si 0.149 0.212 0.697
Si 0.172 0.559 0.647
H 0.369 0.141 0.412
H 0.774 0.127 0.302
H 0.927 0.633 0.247
H 0.024 0.179 0.094
H 0.092 0.143 0.956
H 0.906 0.221 0.071
H 0.223 0.704 0.351
H 0.474 0.217 0.197
H 0.707 0.293 0.568
H 0.314 0.167 0.441
H 0.694 0.964 0.599
H 0.096 0.329 0.815
H 0.551 0.580 0.912
H 0.996 0.259 0.948
H 0.105 0.918 0.795
H 0.836 0.634 0.461
H 0.364 0.600 0.355
H 0.329 0.113 0.200
H 0.354 0.649 0.127
H 0.907 0.699 0.996
H 0.501 0.746 0.118
H 0.903 0.182 0.323
H 0.797 0.689 0.226
H 0.224 0.884 0.537
H 0.688 0.739 0.463
H 0.223 0.436 0.529
H 0.621 0.445 0.759
H 0.627 0.788 0.747
H 0.041 0.711 0.020
H 0.571 0.956 0.871
Sc has 6 or 7 H at 1.95–2.23 Å; Ti has 2 or 6 H at 1.83–2.16 Å; Si has 0 or 2 H at 1.49–1.55 Å; H–H contacts of 0.74–0.76 Å; Ti–Si contacts of 2.50–2.51 Å; Ti–Ti contacts of 2.97 Å.
By those neighbours, the Sc polyhedra share edges with one another and form chains; the Ti polyhedra share corners and edges with one another and form chains; no two Si share an anion. All the bonds between cations and anions together form isolated groups and sheets.
Volume 11.45 Å³/atom. Energy +14.7 meV/atom above DFT's lowest, where the learned potential had +5.1 above its own lowest of these.
On the final k-mesh, 11×6×2, the largest force is 0.022 eV/Å.
It is a metal, with 0.094 states per eV and atom at the Fermi level, whose weight in the atoms' spheres is 69% Ti d, 18% Sc d and 8% Si p.
The relaxation and the bands in r²SCAN+rVV10 took 12202 s on 16 CPU cores (Intel(R) Xeon(R) Processor).

S50, an ordered state, has 38 atoms in the cell that was calculated.
Relaxed:
P1; a 3.323, b 4.833, c 26.829, α 94.6, β 92.7, γ 90.0
Sc 0.547 0.729 0.168
Sc 0.650 0.376 0.439
Ti 0.063 0.236 0.210
Ti 0.602 0.022 0.312
Ti 0.136 0.877 0.402
Si 0.078 0.770 0.249
Si 0.589 0.484 0.279
Si 0.119 0.370 0.358
H 0.161 0.940 0.569
H 0.226 0.509 0.619
H 0.347 0.454 0.748
H 0.404 0.506 0.865
H 0.989 0.178 0.062
H 0.924 0.147 0.925
H 0.360 0.409 0.631
H 0.741 0.972 0.792
H 0.650 0.918 0.438
H 0.789 0.420 0.523
H 0.110 0.877 0.332
H 0.401 0.692 0.085
H 0.155 0.633 0.456
H 0.970 0.161 0.034
H 0.040 0.959 0.151
H 0.566 0.384 0.523
H 0.849 0.033 0.683
H 0.873 0.083 0.805
H 0.790 0.028 0.917
H 0.297 0.662 0.971
H 0.273 0.608 0.853
H 0.719 0.921 0.670
H 0.223 0.550 0.733
H 0.630 0.693 0.085
H 0.166 0.914 0.541
H 0.158 0.163 0.456
H 0.041 0.470 0.153
H 0.622 0.805 0.365
H 0.427 0.555 0.982
H 0.551 0.183 0.179
Sc has 7 H at 2.03–2.29 Å; Ti has 3 to 7 H at 1.84–1.98 Å; Si has 0 or 1 H at 2.26 Å; H–H contacts of 0.74–0.76 Å; Ti–Si contacts of 2.47–2.55 Å.
By those neighbours, the Sc polyhedra share edges with one another and form chains; the Ti polyhedra share corners and edges with one another and form chains; no two Si share an anion. All the bonds between cations and anions together form isolated groups and sheets.
Volume 11.29 Å³/atom. Energy +19.6 meV/atom above DFT's lowest, where the learned potential had +5.6 above its own lowest of these.
On the final k-mesh, 10×7×2, the largest force is 0.049 eV/Å.
It is a metal, with 0.113 states per eV and atom at the Fermi level, whose weight in the atoms' spheres is 63% Ti d, 24% Sc d and 8% Si p.
The relaxation and the bands in r²SCAN+rVV10 took 4088 s on 16 CPU cores (AMD EPYC).

S51, an ordered state, has 38 atoms in the cell that was calculated.
Its relaxation, from the learned potential's structure, with the volume in Å³/atom, the pressure in GPa, the largest force in eV/Å and the energy in meV/atom above the last step's:
10.215 +0.30 0.253 -0.27
10.012 +0.69 0.252 -0.07
10.190 -0.08 0.084 -1.07
10.142 -0.07 0.025 -1.18
10.102 -0.10 0.023 -1.22
10.070 -0.13 0.016 -1.23
10.070 -0.09 0.208 +0.32
9.869 +0.30 0.211 +0.54
10.085 -0.09 0.047 +0.03
10.086 -0.13 0.014 0.00
Relaxed:
P1; a 4.575, b 5.458, c 17.075, α 84.0, β 82.3, γ 65.3
Sc 0.753 0.525 0.560
Sc 0.103 0.706 0.679
Ti 0.432 0.107 0.621
Ti 0.394 0.350 0.448
Ti 0.071 0.948 0.500
Si 0.087 0.063 0.247
Si 0.500 0.834 0.758
Si 0.984 0.255 0.370
H 0.792 0.021 0.238
H 0.390 0.980 0.832
H 0.036 0.395 0.650
H 0.333 0.033 0.412
H 0.846 0.631 0.778
H 0.659 0.218 0.532
H 0.510 0.396 0.650
H 0.560 0.341 0.058
H 0.604 0.445 0.071
H 0.934 0.732 0.087
H 0.049 0.685 0.935
H 0.368 0.983 0.991
H 0.172 0.045 0.711
H 0.839 0.837 0.586
H 0.336 0.631 0.778
H 0.211 0.060 0.014
H 0.654 0.256 0.888
H 0.623 0.462 0.358
H 0.664 0.045 0.711
H 0.370 0.798 0.243
H 0.181 0.218 0.532
H 0.328 0.837 0.587
H 0.132 0.247 0.181
H 0.829 0.219 0.875
H 0.812 0.035 0.413
H 0.799 0.809 0.116
H 0.462 0.646 0.471
H 0.008 0.648 0.470
H 0.157 0.457 0.355
H 0.991 0.577 0.934
Sc has 8 H at 1.97–2.14 Å; Ti has 8 H at 1.86–2.03 Å; Si has 3 to 5 H at 1.48–1.75 Å; H–H contacts of 0.74–0.75 Å.
By those neighbours, the Sc polyhedra share edges with one another and form chains; the Ti polyhedra share edges with one another and form sheets; no two Si share an anion. All the bonds between cations and anions together form isolated groups and sheets.

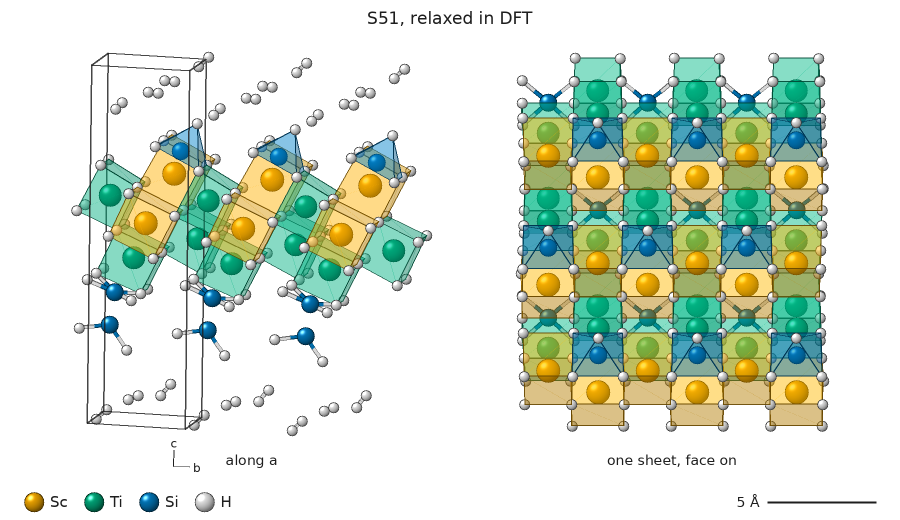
S51, relaxed in DFT, seen along a (left) and as one sheet, face on (right), with its conventional cell outlined. Polyhedra are drawn round Sc, Ti and Si where four to nine neighbours enclose it.

Volume 10.09 Å³/atom. Energy +6.3 meV/atom above DFT's lowest, where the learned potential had +5.7 above its own lowest of these.
On the final k-mesh, 8×7×2, the largest force is 0.014 eV/Å.
It is a metal, with 0.110 states per eV and atom at the Fermi level, whose weight in the atoms' spheres is 78% Ti d and 15% Sc d.
The relaxation and the bands in r²SCAN+rVV10 took 7866 s on 16 CPU cores (Intel(R) Xeon(R) Processor @ 2.80GHz).
The density of states per eV and atom, smeared by 0.1 eV, against the energy in eV from the Fermi level. An orbital's share counts only what lies in the atoms' spheres. Energies with no states are left out. Columns: total, H s, Sc d, Ti d.
-8.0: 0.16 0.06 0.00 0.00
-7.8: 0.15 0.06 0.00 0.00
-7.6: 0.16 0.06 0.00 0.00
-7.4: 0.24 0.09 0.00 0.00
-7.2: 0.27 0.11 0.00 0.01
-7.0: 0.34 0.15 0.00 0.01
-6.8: 0.40 0.19 0.00 0.01
-6.6: 0.43 0.21 0.00 0.01
-6.4: 0.34 0.17 0.00 0.01
-6.2: 0.25 0.10 0.00 0.01
-6.0: 0.10 0.03 0.00 0.01
-5.8: 0.13 0.04 0.00 0.01
-5.6: 0.29 0.09 0.01 0.03
-5.4: 0.35 0.11 0.01 0.03
-5.2: 0.21 0.06 0.00 0.01
-5.0: 0.34 0.11 0.01 0.01
-4.8: 0.40 0.13 0.01 0.02
-4.6: 0.22 0.07 0.00 0.01
-4.4: 0.11 0.04 0.00 0.01
-4.2: 0.08 0.02 0.00 0.01
-4.0: 0.10 0.03 0.00 0.01
-3.8: 0.14 0.03 0.01 0.01
-3.6: 0.17 0.03 0.00 0.01
-3.4: 0.15 0.04 0.01 0.02
-3.2: 0.07 0.02 0.00 0.01
-3.0: 0.02 0.01 0.00 0.00
-2.8: 0.03 0.01 0.00 0.00
-2.6: 0.05 0.01 0.00 0.01
-2.4: 0.06 0.01 0.00 0.01
-2.2: 0.06 0.01 0.00 0.01
-2.0: 0.08 0.01 0.01 0.02
-1.8: 0.07 0.01 0.01 0.02
-1.6: 0.11 0.01 0.01 0.04
-1.4: 0.13 0.01 0.01 0.05
-1.2: 0.11 0.01 0.01 0.04
-1.0: 0.10 0.01 0.01 0.04
-0.8: 0.09 0.00 0.01 0.04
-0.6: 0.06 0.00 0.01 0.02
-0.4: 0.06 0.00 0.00 0.03
-0.2: 0.10 0.00 0.01 0.05
0.0: 0.09 0.00 0.01 0.05
0.2: 0.20 0.00 0.02 0.11
0.4: 0.18 0.00 0.02 0.09
0.6: 0.18 0.00 0.03 0.08
0.8: 0.22 0.00 0.04 0.10
1.0: 0.20 0.00 0.03 0.09
1.2: 0.21 0.00 0.04 0.10
1.4: 0.32 0.00 0.05 0.16
1.6: 0.33 0.00 0.07 0.15
1.8: 0.27 0.00 0.07 0.11
2.0: 0.27 0.00 0.06 0.12
2.2: 0.21 0.01 0.05 0.09
2.4: 0.28 0.01 0.09 0.10
2.6: 0.27 0.01 0.08 0.09
2.8: 0.36 0.01 0.10 0.13
3.0: 0.30 0.01 0.08 0.10
3.2: 0.32 0.01 0.07 0.09
3.4: 0.30 0.01 0.06 0.08
3.6: 0.29 0.01 0.06 0.06
3.8: 0.34 0.02 0.06 0.05
4.0: 0.31 0.02 0.05 0.04
4.2: 0.28 0.02 0.04 0.03
4.4: 0.30 0.02 0.03 0.04
4.6: 0.33 0.02 0.04 0.04
4.8: 0.38 0.03 0.05 0.04
5.0: 0.37 0.03 0.04 0.05
5.2: 0.34 0.03 0.04 0.04
5.4: 0.34 0.03 0.04 0.04
5.6: 0.31 0.03 0.04 0.04
5.8: 0.33 0.03 0.04 0.04
6.0: 0.32 0.03 0.04 0.03
6.2: 0.30 0.03 0.03 0.03
6.4: 0.24 0.02 0.02 0.02
6.6: 0.23 0.02 0.02 0.02
6.8: 0.24 0.02 0.02 0.02
7.0: 0.22 0.02 0.02 0.02
7.2: 0.23 0.02 0.01 0.02
7.4: 0.24 0.02 0.02 0.02
7.6: 0.24 0.02 0.01 0.02

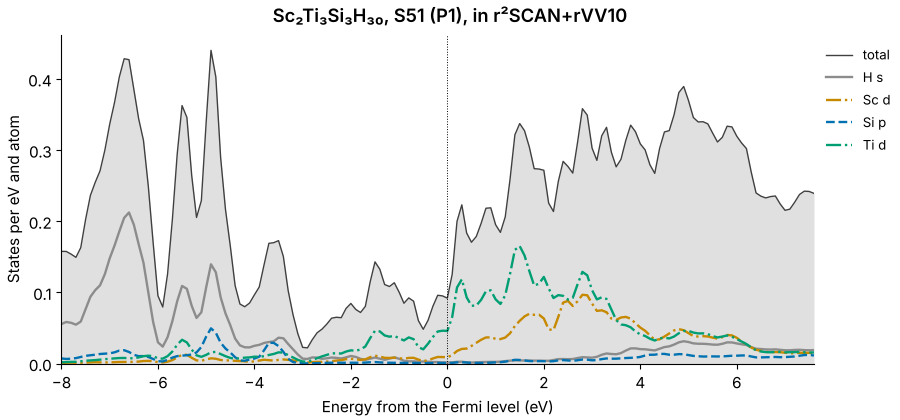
Density of states of S51, smeared by 0.1 eV. It is a metal. No bands along a path were calculated for this cell of 38 atoms.

S52, an ordered state, has 38 atoms in the cell that was calculated.
Relaxed:
P1; a 3.149, b 5.692, c 25.132, α 83.9, β 87.4, γ 90.0
Sc 0.198 0.929 0.436
Sc 0.775 0.012 0.224
Ti 0.238 0.240 0.327
Ti 0.709 0.466 0.405
Ti 0.278 0.494 0.216
Si 0.805 0.704 0.140
Si 0.748 0.573 0.297
Si 0.731 0.894 0.347
H 0.102 0.981 0.529
H 0.565 0.933 0.631
H 0.183 0.856 0.743
H 0.917 0.343 0.931
H 0.383 0.287 0.046
H 0.774 0.251 0.946
H 0.980 0.305 0.681
H 0.636 0.291 0.818
H 0.694 0.164 0.457
H 0.230 0.868 0.531
H 0.212 0.278 0.399
H 0.805 0.974 0.139
H 0.291 0.205 0.180
H 0.275 0.208 0.068
H 0.781 0.352 0.206
H 0.463 0.400 0.581
H 0.118 0.402 0.688
H 0.499 0.350 0.797
H 0.121 0.814 0.861
H 0.338 0.800 0.997
H 0.010 0.861 0.884
H 0.702 0.837 0.643
H 0.023 0.767 0.755
H 0.687 0.719 0.463
H 0.535 0.410 0.553
H 0.202 0.593 0.426
H 0.276 0.814 0.221
H 0.263 0.186 0.256
H 0.454 0.751 0.974
H 0.827 0.679 0.081
Sc has 6 or 8 H at 1.94–2.17 Å; Ti has 2 to 6 H at 1.80–2.14 Å; Si has 0 or 2 H at 1.49–1.54 Å; H–H contacts of 0.74–0.76 Å; Ti–Si contacts of 2.52–2.53 Å; Ti–Ti contacts of 2.92–3.01 Å.
By those neighbours, the Sc polyhedra share edges and faces with one another and form chains; the Ti polyhedra share corners and edges with one another and form chains; no two Si share an anion. All the bonds between cations and anions together form isolated groups and sheets.
Volume 11.77 Å³/atom. Energy +16.1 meV/atom above DFT's lowest, where the learned potential had +5.7 above its own lowest of these.
On the final k-mesh, 11×6×2, the largest force is 0.072 eV/Å.
It is a metal, with 0.106 states per eV and atom at the Fermi level, whose weight in the atoms' spheres is 72% Ti d, 14% Sc d and 9% Si p.
The relaxation and the bands in r²SCAN+rVV10 took 2967 s on 16 CPU cores (AMD EPYC).
